# The search for the structures of Yb5Tl3F24 (part 2 of 2)

The nominal charges in Yb5Tl3F24 are Yb +3, Tl +3 and F -1. A search relaxed 25597 starts, in cells of up to 64 atoms, and found 2314 distinct states, numbered from the lowest. These energies come from a learned interatomic potential, not from DFT, and are for static structures at zero pressure. They are in meV per atom above the lowest state. A structure is given by its space group, its conventional cell in Å and degrees, and one atom of each site, with its Wyckoff position and fractional coordinates. Wave vectors and meshes refer to the primitive cell that was calculated, which isn't always the one printed. An atom's neighbours are those within 1.2 times the distance of its nearest, with each distance scaled by the two atoms' covalent radii, and any within the sum of those radii.

## The low-lying structures

S26, with 64 atoms in the cell that was calculated:
P1; a 7.569, b 7.580, c 13.583, α 89.9, β 89.9, γ 74.8
Yb 0.457 0.681 0.499
Yb 0.316 0.052 0.249
Yb 0.952 0.178 0.499
Yb 0.001 0.631 0.500
Yb 0.861 0.002 0.249
Yb 0.996 0.635 0.999
Yb 0.365 0.506 0.249
Yb 0.495 0.139 0.000
Yb 0.365 0.506 0.750
Yb 0.861 0.004 0.749
Tl 0.823 0.541 0.250
Tl 0.954 0.181 0.000
Tl 0.819 0.544 0.748
Tl 0.456 0.684 0.000
Tl 0.317 0.048 0.749
Tl 0.493 0.141 0.499
F 0.565 0.602 0.343
F 0.069 0.892 0.999
F 0.902 0.432 0.407
F 0.061 0.101 0.159
F 0.060 0.099 0.344
F 0.394 0.941 0.093
F 0.081 0.884 0.500
F 0.728 0.299 0.251
F 0.400 0.940 0.406
F 0.567 0.604 0.159
F 0.233 0.799 0.251
F 0.201 0.271 0.499
F 0.115 0.414 0.248
F 0.607 0.930 0.248
F 0.256 0.584 0.406
F 0.414 0.251 0.154
F 0.414 0.252 0.341
F 0.751 0.089 0.093
F 0.198 0.277 0.000
F 0.896 0.436 0.091
F 0.750 0.080 0.407
F 0.914 0.744 0.156
F 0.916 0.743 0.341
F 0.253 0.592 0.093
F 0.063 0.104 0.839
F 0.586 0.383 0.500
F 0.394 0.937 0.910
F 0.563 0.605 0.655
F 0.566 0.606 0.839
F 0.901 0.433 0.592
F 0.571 0.394 0.999
F 0.228 0.801 0.747
F 0.895 0.436 0.908
F 0.061 0.101 0.655
F 0.724 0.300 0.748
F 0.700 0.776 0.000
F 0.607 0.928 0.751
F 0.109 0.429 0.751
F 0.752 0.091 0.906
F 0.913 0.746 0.657
F 0.911 0.748 0.843
F 0.256 0.584 0.593
F 0.710 0.755 0.498
F 0.403 0.939 0.589
F 0.253 0.592 0.906
F 0.408 0.250 0.659
F 0.410 0.249 0.844
F 0.750 0.082 0.593
Yb has 8 F at 2.13–2.34 Å; Tl has 8 F at 2.13–2.36 Å.
Volume 11.75 Å³/atom. Energy +0.2 meV/atom.

S27, with 64 atoms in the cell that was calculated:
P1; a 7.574, b 10.171, c 10.171, α 83.7, β 78.6, γ 78.6
Yb 0.456 0.449 0.951
Yb 0.590 0.015 0.016
Yb 0.958 0.700 0.203
Yb 0.910 0.474 0.974
Yb 0.089 0.267 0.267
Yb 0.458 0.950 0.451
Yb 0.045 0.540 0.542
Yb 0.589 0.515 0.516
Yb 0.956 0.202 0.701
Yb 0.089 0.768 0.770
Tl 0.414 0.719 0.221
Tl 0.048 0.040 0.040
Tl 0.548 0.288 0.289
Tl 0.411 0.221 0.721
Tl 0.913 0.970 0.473
Tl 0.550 0.787 0.789
F 0.505 0.415 0.729
F 0.154 0.345 0.658
F 0.847 0.899 0.088
F 0.489 0.824 0.009
F 0.157 0.161 0.842
F 0.505 0.227 0.916
F 0.318 0.598 0.100
F 0.707 0.657 0.157
F 0.293 0.086 0.086
F 0.664 0.142 0.144
F 0.489 0.508 0.325
F 0.844 0.586 0.399
F 0.823 0.349 0.848
F 0.655 0.591 0.908
F 0.347 0.649 0.836
F 0.990 0.576 0.764
F 0.655 0.408 0.092
F 0.007 0.479 0.168
F 0.202 0.414 0.914
F 0.008 0.668 0.981
F 0.792 0.336 0.335
F 0.162 0.393 0.396
F 0.988 0.262 0.075
F 0.346 0.335 0.150
F 0.506 0.914 0.228
F 0.158 0.841 0.162
F 0.844 0.398 0.586
F 0.489 0.324 0.507
F 0.155 0.657 0.346
F 0.505 0.728 0.415
F 0.318 0.099 0.599
F 0.702 0.161 0.664
F 0.296 0.583 0.584
F 0.675 0.642 0.642
F 0.488 0.006 0.826
F 0.847 0.086 0.901
F 0.004 0.165 0.479
F 0.658 0.091 0.410
F 0.347 0.148 0.337
F 0.989 0.076 0.257
F 0.657 0.908 0.593
F 0.005 0.979 0.668
F 0.818 0.848 0.351
F 0.202 0.913 0.414
F 0.792 0.837 0.839
F 0.166 0.896 0.896
F 0.991 0.759 0.579
F 0.348 0.835 0.650
Yb has 8 F at 2.14–2.32 Å; Tl has 8 F at 2.14–2.36 Å.
Volume 11.73 Å³/atom. Energy +0.2 meV/atom.

S28, with 64 atoms in the cell that was calculated:
Pc; a 6.008, b 9.233, c 14.841, α 90.0, β 113.7, γ 90.0
Yb 2a 0.916 0.856 0.000
Yb 2a 0.898 0.604 0.751
Yb 2a 0.900 0.894 0.250
Yb 2a 0.415 0.648 0.000
Yb 2a 0.913 0.353 0.999
Tl 2a 0.417 0.146 0.001
Tl 2a 0.393 0.602 0.249
Tl 2a 0.398 0.897 0.751
F 2a 0.253 0.937 0.998
F 2a 0.755 0.070 0.002
F 2a 0.715 0.802 0.095
F 2a 0.712 0.302 0.095
F 2a 0.291 0.947 0.340
F 2a 0.029 0.201 0.905
F 2a 0.024 0.702 0.905
F 2a 0.104 0.555 0.657
F 2a 0.520 0.302 0.910
F 2a 0.529 0.803 0.910
F 2a 0.601 0.954 0.660
F 2a 0.207 0.702 0.091
F 2a 0.213 0.201 0.090
F 2a 0.779 0.548 0.343
F 2a 0.056 0.677 0.249
F 2a 0.751 0.563 0.002
F 2a 0.238 0.445 0.997
F 2a 0.291 0.555 0.842
F 2a 0.570 0.804 0.252
F 2a 0.595 0.548 0.157
F 2a 0.567 0.693 0.751
F 2a 0.103 0.948 0.156
F 2a 0.788 0.954 0.845
F 2a 0.061 0.818 0.749
Yb has 8 F at 2.14–2.33 Å; Tl has 8 F at 2.14–2.37 Å.
Volume 11.78 Å³/atom. Energy +0.2 meV/atom.

S29, with 64 atoms in the cell that was calculated:
P1; a 6.024, b 8.196, c 15.361, α 82.1, β 89.9, γ 89.9
Yb 0.394 0.549 0.051
Yb 0.391 0.799 0.301
Yb 0.155 0.299 0.300
Yb 0.659 0.447 0.448
Yb 0.156 0.049 0.051
Yb 0.391 0.051 0.551
Yb 0.394 0.301 0.801
Yb 0.661 0.698 0.698
Yb 0.158 0.801 0.801
Yb 0.157 0.551 0.551
Tl 0.888 0.695 0.198
Tl 0.887 0.946 0.448
Tl 0.661 0.195 0.197
Tl 0.890 0.198 0.697
Tl 0.890 0.447 0.947
Tl 0.662 0.946 0.947
F 0.854 0.137 0.322
F 0.366 0.082 0.272
F 0.855 0.412 0.230
F 0.366 0.363 0.178
F 0.689 0.634 0.324
F 0.184 0.333 0.021
F 0.183 0.864 0.178
F 0.691 0.164 0.480
F 0.486 0.094 0.096
F 0.995 0.406 0.407
F 0.694 0.388 0.071
F 0.182 0.583 0.271
F 0.693 0.909 0.231
F 0.181 0.113 0.428
F 0.063 0.595 0.096
F 0.549 0.658 0.160
F 0.061 0.845 0.345
F 0.549 0.908 0.411
F 0.482 0.344 0.346
F 0.000 0.158 0.160
F 0.368 0.834 0.021
F 0.856 0.888 0.072
F 0.362 0.614 0.428
F 0.859 0.663 0.480
F 0.861 0.638 0.822
F 0.364 0.584 0.771
F 0.861 0.913 0.730
F 0.364 0.865 0.678
F 0.695 0.140 0.821
F 0.184 0.835 0.522
F 0.184 0.364 0.679
F 0.693 0.663 0.980
F 0.491 0.593 0.593
F 0.002 0.910 0.910
F 0.691 0.887 0.573
F 0.186 0.084 0.772
F 0.692 0.417 0.730
F 0.186 0.615 0.929
F 0.060 0.094 0.596
F 0.551 0.160 0.660
F 0.063 0.344 0.846
F 0.551 0.410 0.909
F 0.495 0.843 0.843
F 0.998 0.658 0.658
F 0.362 0.332 0.522
F 0.860 0.387 0.572
F 0.369 0.113 0.928
F 0.857 0.162 0.980
Yb has 8 F at 2.14–2.32 Å; Tl has 8 F at 2.14–2.34 Å.
Volume 11.74 Å³/atom. Energy +0.2 meV/atom.

S30, with 64 atoms in the cell that was calculated:
P1; a 4.607, b 6.015, c 27.167, α 89.9, β 90.0, γ 89.9
Yb 0.057 0.863 0.253
Yb 0.973 0.129 0.128
Yb 0.555 0.627 0.378
Yb 0.473 0.365 0.003
Yb 0.471 0.363 0.252
Yb 0.558 0.633 0.878
Yb 0.475 0.363 0.753
Yb 0.554 0.627 0.627
Yb 0.972 0.130 0.878
Yb 0.055 0.862 0.502
Tl 0.558 0.634 0.128
Tl 0.970 0.132 0.377
Tl 0.058 0.861 0.002
Tl 0.060 0.862 0.753
Tl 0.969 0.129 0.628
Tl 0.470 0.356 0.502
F 0.162 0.160 0.205
F 0.155 0.162 0.457
F 0.358 0.651 0.456
F 0.366 0.661 0.207
F 0.668 0.340 0.081
F 0.859 0.838 0.331
F 0.169 0.155 0.050
F 0.366 0.659 0.300
F 0.407 0.972 0.128
F 0.162 0.160 0.298
F 0.371 0.667 0.048
F 0.121 0.470 0.377
F 0.873 0.831 0.174
F 0.859 0.836 0.424
F 0.657 0.326 0.422
F 0.669 0.339 0.174
F 0.153 0.460 0.127
F 0.376 0.958 0.378
F 0.653 0.035 0.004
F 0.891 0.528 0.254
F 0.907 0.523 0.002
F 0.655 0.329 0.331
F 0.871 0.828 0.083
F 0.636 0.028 0.251
F 0.170 0.154 0.708
F 0.169 0.156 0.956
F 0.373 0.663 0.956
F 0.370 0.661 0.706
F 0.658 0.325 0.583
F 0.871 0.831 0.832
F 0.155 0.162 0.548
F 0.373 0.663 0.799
F 0.376 0.958 0.627
F 0.168 0.158 0.800
F 0.357 0.649 0.549
F 0.141 0.463 0.878
F 0.858 0.836 0.673
F 0.869 0.832 0.924
F 0.665 0.335 0.925
F 0.658 0.331 0.675
F 0.125 0.465 0.629
F 0.397 0.969 0.878
F 0.620 0.018 0.502
F 0.905 0.526 0.752
F 0.872 0.532 0.502
F 0.666 0.336 0.831
F 0.859 0.833 0.580
F 0.650 0.031 0.754
Yb has 8 F at 2.15–2.33 Å; Tl has 8 F at 2.14–2.38 Å.
Volume 11.76 Å³/atom. Energy +0.2 meV/atom.

S31, with 64 atoms in the cell that was calculated:
P1; a 4.607, b 6.015, c 27.165, α 89.9, β 90.0, γ 89.9
Yb 0.039 0.134 0.749
Yb 0.960 0.870 0.875
Yb 0.541 0.368 0.624
Yb 0.460 0.635 0.000
Yb 0.955 0.865 0.624
Yb 0.957 0.868 0.374
Yb 0.459 0.635 0.250
Yb 0.542 0.368 0.375
Yb 0.959 0.872 0.125
Yb 0.040 0.134 0.500
Tl 0.453 0.635 0.749
Tl 0.546 0.368 0.874
Tl 0.045 0.140 0.000
Tl 0.044 0.139 0.250
Tl 0.545 0.366 0.125
Tl 0.455 0.638 0.499
F 0.144 0.836 0.796
F 0.140 0.835 0.546
F 0.346 0.342 0.546
F 0.344 0.343 0.794
F 0.655 0.663 0.922
F 0.847 0.161 0.671
F 0.158 0.847 0.953
F 0.346 0.339 0.702
F 0.389 0.031 0.873
F 0.141 0.834 0.703
F 0.359 0.334 0.954
F 0.115 0.528 0.624
F 0.856 0.165 0.827
F 0.848 0.162 0.577
F 0.643 0.667 0.578
F 0.656 0.661 0.829
F 0.138 0.538 0.875
F 0.371 0.035 0.624
F 0.642 0.965 0.999
F 0.863 0.466 0.748
F 0.895 0.479 0.999
F 0.642 0.667 0.670
F 0.856 0.171 0.919
F 0.609 0.971 0.750
F 0.155 0.844 0.296
F 0.157 0.845 0.046
F 0.360 0.336 0.045
F 0.359 0.336 0.297
F 0.647 0.667 0.420
F 0.859 0.172 0.170
F 0.140 0.834 0.453
F 0.357 0.334 0.205
F 0.377 0.033 0.376
F 0.155 0.844 0.203
F 0.346 0.343 0.453
F 0.141 0.542 0.125
F 0.851 0.166 0.329
F 0.860 0.171 0.079
F 0.658 0.661 0.078
F 0.648 0.665 0.327
F 0.121 0.533 0.374
F 0.394 0.027 0.125
F 0.606 0.975 0.499
F 0.893 0.477 0.250
F 0.863 0.466 0.499
F 0.656 0.660 0.172
F 0.851 0.164 0.422
F 0.638 0.965 0.249
Yb has 8 F at 2.15–2.32 Å; Tl has 8 F at 2.14–2.38 Å.
Volume 11.76 Å³/atom. Energy +0.2 meV/atom.

S32, with 64 atoms in the cell that was calculated:
Cc; a 16.389, b 12.050, c 8.196, α 90.0, β 111.9, γ 90.0
Yb 4a 0.811 0.190 0.899
Yb 4a 0.060 0.193 0.396
Yb 4a 0.809 0.309 0.398
Yb 4a 0.060 0.311 0.898
Yb 4a 0.662 0.442 0.601
Tl 4a 0.164 0.444 0.606
Tl 4a 0.415 0.443 0.107
Tl 4a 0.912 0.443 0.104
F 4a 0.382 0.459 0.357
F 4a 0.933 0.205 0.457
F 4a 0.290 0.460 0.539
F 4a 0.841 0.203 0.645
F 4a 0.131 0.541 0.357
F 4a 0.933 0.296 0.956
F 4a 0.089 0.296 0.643
F 4a 0.020 0.141 0.817
F 4a 0.202 0.388 0.181
F 4a 0.183 0.793 0.456
F 4a 0.039 0.044 0.539
F 4a 0.840 0.296 0.144
F 4a 0.764 0.353 0.806
F 4a 0.014 0.358 0.308
F 4a 0.951 0.113 0.179
F 4a 0.266 0.643 0.308
F 4a 0.950 0.388 0.679
F 4a 0.183 0.703 0.957
F 4a 0.089 0.208 0.143
F 4a 0.879 0.460 0.357
F 4a 0.787 0.458 0.540
F 4a 0.631 0.544 0.352
F 4a 0.703 0.390 0.184
F 4a 0.039 0.541 0.539
Yb has 8 F at 2.15–2.32 Å; Tl has 8 F at 2.14–2.34 Å.
Volume 11.73 Å³/atom. Energy +0.3 meV/atom.

S33, with 64 atoms in the cell that was calculated:
P21; a 6.022, b 4.594, c 27.163, α 90.0, β 90.0, γ 90.0
Yb 2a 0.381 0.050 0.688
Yb 2a 0.884 0.463 0.938
Yb 2a 0.619 0.550 0.563
Yb 2a 0.618 0.549 0.813
Yb 2a 0.383 0.050 0.938
Tl 2a 0.114 0.963 0.813
Tl 2a 0.887 0.464 0.688
Tl 2a 0.114 0.964 0.563
F 2a 0.408 0.854 0.766
F 2a 0.414 0.860 0.016
F 2a 0.914 0.652 0.015
F 2a 0.919 0.650 0.768
F 2a 0.592 0.353 0.641
F 2a 0.085 0.153 0.892
F 2a 0.408 0.853 0.610
F 2a 0.916 0.647 0.860
F 2a 0.226 0.613 0.688
F 2a 0.409 0.854 0.859
F 2a 0.918 0.649 0.608
F 2a 0.718 0.885 0.937
F 2a 0.081 0.149 0.733
F 2a 0.593 0.353 0.735
F 2a 0.712 0.868 0.688
F 2a 0.221 0.626 0.938
F 2a 0.288 0.369 0.563
F 2a 0.775 0.114 0.814
F 2a 0.774 0.114 0.563
F 2a 0.587 0.359 0.891
F 2a 0.082 0.149 0.642
F 2a 0.287 0.370 0.812
F 2a 0.408 0.853 0.516
F 2a 0.918 0.649 0.517
Yb has 8 F at 2.16–2.32 Å; Tl has 8 F at 2.14–2.35 Å.
Volume 11.74 Å³/atom. Energy +0.3 meV/atom.

S34, with 64 atoms in the cell that was calculated:
Pm; a 4.616, b 27.180, c 6.008, α 90.0, β 90.1, γ 90.0
Yb 2c 0.958 0.874 0.134
Yb 2c 0.543 0.624 0.633
Yb 2c 0.459 0.750 0.367
Yb 2c 0.958 0.625 0.133
Yb 1a 0.037 0.000 0.869
Yb 1b 0.041 0.500 0.866
Tl 2c 0.043 0.749 0.862
Tl 1a 0.451 0.000 0.369
Tl 2c 0.543 0.875 0.636
Tl 1b 0.457 0.500 0.363
F 2c 0.155 0.796 0.156
F 2c 0.142 0.546 0.166
F 2c 0.346 0.546 0.657
F 2c 0.356 0.794 0.669
F 2c 0.655 0.919 0.343
F 2c 0.851 0.670 0.835
F 2c 0.144 0.953 0.168
F 2c 0.358 0.703 0.665
F 2c 0.387 0.876 0.972
F 2c 0.155 0.703 0.157
F 2c 0.342 0.954 0.663
F 2c 0.122 0.626 0.468
F 2c 0.854 0.830 0.831
F 2c 0.851 0.577 0.837
F 2c 0.648 0.579 0.334
F 2c 0.654 0.827 0.341
F 2c 0.137 0.873 0.465
F 2c 0.376 0.623 0.967
F 1a 0.611 0.000 0.036
F 2c 0.892 0.749 0.525
F 1a 0.862 0.000 0.536
F 2c 0.649 0.672 0.336
F 2c 0.853 0.922 0.840
F 2c 0.640 0.750 0.036
F 1b 0.608 0.500 0.025
F 1b 0.863 0.500 0.535
Yb has 8 F at 2.15–2.32 Å; Tl has 8 F at 2.14–2.39 Å.
Volume 11.78 Å³/atom. Energy +0.3 meV/atom.

S35, with 64 atoms in the cell that was calculated:
P21; a 9.075, b 4.593, c 18.163, α 90.0, β 96.9, γ 90.0
Yb 2a 0.936 0.300 0.342
Yb 2a 0.436 0.303 0.092
Yb 2a 0.931 0.298 0.842
Yb 2a 0.434 0.301 0.592
Yb 2a 0.182 0.713 0.967
Tl 2a 0.685 0.714 0.216
Tl 2a 0.182 0.714 0.466
Tl 2a 0.680 0.714 0.716
F 2a 0.766 0.121 0.758
F 2a 0.269 0.120 0.510
F 2a 0.517 0.868 0.131
F 2a 0.013 0.864 0.381
F 2a 0.007 0.900 0.537
F 2a 0.824 0.899 0.628
F 2a 0.263 0.104 0.664
F 2a 0.079 0.104 0.257
F 2a 0.235 0.603 0.586
F 2a 0.679 0.399 0.119
F 2a 0.229 0.620 0.741
F 2a 0.733 0.634 0.991
F 2a 0.497 0.402 0.212
F 2a 0.424 0.611 0.994
F 2a 0.733 0.606 0.836
F 2a 0.760 0.110 0.912
F 2a 0.511 0.864 0.631
F 2a 0.011 0.873 0.883
F 2a 0.013 0.900 0.037
F 2a 0.829 0.902 0.129
F 2a 0.075 0.102 0.757
F 2a 0.674 0.400 0.621
F 2a 0.491 0.401 0.713
F 2a 0.423 0.603 0.493
Yb has 8 F at 2.15–2.32 Å; Tl has 8 F at 2.14–2.36 Å.
Volume 11.74 Å³/atom. Energy +0.3 meV/atom.

S36, with 64 atoms in the cell that was calculated:
P1; a 7.574, b 8.193, c 12.905, α 92.2, β 93.4, γ 109.8
Yb 0.067 0.576 0.564
Yb 0.246 0.134 0.623
Yb 0.814 0.823 0.813
Yb 0.992 0.383 0.873
Yb 0.791 0.349 0.337
Yb 0.966 0.907 0.395
Yb 0.563 0.074 0.063
Yb 0.738 0.633 0.123
Yb 0.312 0.324 0.314
Yb 0.489 0.884 0.371
Tl 0.549 0.597 0.584
Tl 0.720 0.154 0.642
Tl 0.297 0.847 0.836
Tl 0.466 0.404 0.892
Tl 0.044 0.096 0.086
Tl 0.213 0.653 0.143
F 0.195 0.296 0.968
F 0.015 0.951 0.941
F 0.410 0.112 0.917
F 0.540 0.322 0.626
F 0.449 0.048 0.718
F 0.823 0.339 0.511
F 0.269 0.702 0.691
F 0.251 0.282 0.770
F 0.662 0.862 0.667
F 0.287 0.570 0.877
F 0.502 0.033 0.520
F 0.589 0.894 0.883
F 0.700 0.346 0.835
F 0.950 0.091 0.579
F 0.843 0.191 0.993
F 0.960 0.395 0.697
F 0.864 0.115 0.789
F 0.254 0.411 0.586
F 0.840 0.646 0.633
F 0.569 0.588 0.758
F 0.096 0.942 0.743
F 0.706 0.645 0.947
F 0.119 0.866 0.542
F 0.001 0.660 0.837
F 0.693 0.797 0.468
F 0.529 0.451 0.438
F 0.913 0.618 0.419
F 0.034 0.818 0.128
F 0.940 0.543 0.220
F 0.317 0.838 0.009
F 0.762 0.202 0.191
F 0.752 0.781 0.271
F 0.156 0.359 0.168
F 0.783 0.075 0.376
F 0.998 0.530 0.021
F 0.085 0.392 0.381
F 0.198 0.846 0.336
F 0.445 0.596 0.084
F 0.345 0.689 0.492
F 0.455 0.894 0.196
F 0.361 0.614 0.290
F 0.750 0.910 0.087
F 0.334 0.142 0.133
F 0.066 0.085 0.262
F 0.589 0.440 0.241
F 0.211 0.148 0.448
F 0.611 0.364 0.041
F 0.496 0.159 0.335
Yb has 8 F at 2.14–2.32 Å; Tl has 8 F at 2.14–2.34 Å.
Volume 11.73 Å³/atom. Energy +0.3 meV/atom.

S37, with 64 atoms in the cell that was calculated:
P1; a 4.603, b 6.016, c 27.177, α 90.1, β 90.1, γ 90.0
Yb 0.959 0.871 0.875
Yb 0.542 0.366 0.625
Yb 0.460 0.634 0.000
Yb 0.458 0.634 0.750
Yb 0.956 0.868 0.625
Yb 0.040 0.133 0.251
Yb 0.456 0.635 0.501
Yb 0.540 0.367 0.375
Yb 0.960 0.870 0.125
Yb 0.042 0.133 0.500
Tl 0.044 0.138 0.749
Tl 0.545 0.365 0.875
Tl 0.046 0.140 0.000
Tl 0.955 0.863 0.376
Tl 0.546 0.367 0.125
Tl 0.454 0.636 0.250
F 0.154 0.844 0.797
F 0.144 0.836 0.547
F 0.351 0.338 0.547
F 0.358 0.333 0.795
F 0.657 0.661 0.921
F 0.853 0.166 0.670
F 0.157 0.845 0.953
F 0.359 0.335 0.703
F 0.395 0.027 0.875
F 0.153 0.843 0.703
F 0.360 0.335 0.954
F 0.122 0.533 0.625
F 0.859 0.171 0.829
F 0.854 0.165 0.578
F 0.647 0.664 0.578
F 0.656 0.659 0.828
F 0.141 0.541 0.874
F 0.380 0.030 0.624
F 0.642 0.965 0.000
F 0.893 0.476 0.749
F 0.895 0.478 0.000
F 0.648 0.664 0.672
F 0.860 0.170 0.920
F 0.637 0.964 0.750
F 0.143 0.831 0.295
F 0.158 0.847 0.047
F 0.360 0.333 0.045
F 0.344 0.341 0.298
F 0.639 0.666 0.423
F 0.856 0.166 0.173
F 0.145 0.835 0.455
F 0.342 0.343 0.205
F 0.360 0.036 0.375
F 0.143 0.837 0.203
F 0.350 0.337 0.454
F 0.139 0.539 0.124
F 0.843 0.156 0.329
F 0.857 0.171 0.080
F 0.655 0.663 0.078
F 0.641 0.669 0.331
F 0.105 0.525 0.376
F 0.391 0.031 0.126
F 0.617 0.971 0.501
F 0.860 0.464 0.252
F 0.876 0.468 0.500
F 0.657 0.660 0.170
F 0.844 0.158 0.422
F 0.609 0.972 0.249
Yb has 8 F at 2.15–2.32 Å; Tl has 8 F at 2.14–2.38 Å.
Volume 11.76 Å³/atom. Energy +0.3 meV/atom.

S38, with 64 atoms in the cell that was calculated:
P1; a 4.616, b 6.008, c 27.181, α 90.2, β 90.0, γ 90.1
Yb 0.543 0.381 0.938
Yb 0.041 0.617 0.062
Yb 0.042 0.615 0.813
Yb 0.958 0.884 0.938
Yb 0.542 0.381 0.688
Yb 0.959 0.888 0.187
Yb 0.042 0.619 0.312
Yb 0.964 0.884 0.437
Yb 0.544 0.384 0.187
Yb 0.464 0.118 0.562
Tl 0.457 0.111 0.813
Tl 0.957 0.884 0.688
Tl 0.458 0.114 0.062
Tl 0.457 0.118 0.312
Tl 0.550 0.387 0.437
Tl 0.050 0.615 0.563
F 0.346 0.407 0.859
F 0.359 0.413 0.610
F 0.161 0.908 0.607
F 0.143 0.913 0.860
F 0.851 0.587 0.985
F 0.646 0.079 0.733
F 0.348 0.409 0.016
F 0.144 0.918 0.768
F 0.120 0.220 0.938
F 0.346 0.404 0.766
F 0.143 0.916 0.016
F 0.362 0.712 0.689
F 0.647 0.083 0.892
F 0.648 0.085 0.640
F 0.845 0.591 0.643
F 0.850 0.586 0.891
F 0.374 0.714 0.938
F 0.113 0.219 0.687
F 0.866 0.285 0.062
F 0.609 0.773 0.813
F 0.610 0.777 0.062
F 0.847 0.589 0.735
F 0.647 0.084 0.984
F 0.862 0.284 0.812
F 0.347 0.411 0.357
F 0.348 0.410 0.109
F 0.143 0.917 0.109
F 0.148 0.918 0.359
F 0.860 0.582 0.482
F 0.646 0.087 0.233
F 0.360 0.420 0.518
F 0.145 0.919 0.266
F 0.144 0.216 0.438
F 0.348 0.414 0.265
F 0.161 0.909 0.515
F 0.374 0.718 0.187
F 0.661 0.093 0.392
F 0.647 0.086 0.141
F 0.851 0.590 0.140
F 0.859 0.589 0.389
F 0.393 0.723 0.436
F 0.119 0.225 0.187
F 0.893 0.279 0.564
F 0.614 0.783 0.312
F 0.644 0.786 0.561
F 0.850 0.592 0.234
F 0.661 0.093 0.485
F 0.866 0.287 0.311
Yb has 8 F at 2.15–2.33 Å; Tl has 8 F at 2.14–2.38 Å.
Volume 11.78 Å³/atom. Energy +0.3 meV/atom.

S39, with 32 atoms in the cell that was calculated:
P1; a 4.617, b 6.007, c 13.592, α 89.8, β 89.9, γ 89.9
Yb 0.960 0.133 0.750
Yb 0.542 0.631 0.249
Yb 0.545 0.634 0.750
Yb 0.463 0.366 0.501
Yb 0.043 0.866 0.000
Tl 0.048 0.865 0.501
Tl 0.458 0.361 0.999
Tl 0.957 0.134 0.251
F 0.856 0.834 0.660
F 0.847 0.839 0.155
F 0.647 0.329 0.161
F 0.653 0.339 0.655
F 0.357 0.665 0.407
F 0.144 0.165 0.906
F 0.845 0.840 0.340
F 0.651 0.335 0.841
F 0.639 0.034 0.501
F 0.853 0.836 0.845
F 0.647 0.336 0.345
F 0.862 0.535 0.001
F 0.157 0.160 0.594
F 0.145 0.168 0.089
F 0.346 0.654 0.094
F 0.360 0.667 0.592
F 0.892 0.530 0.499
F 0.610 0.024 0.999
F 0.363 0.963 0.247
F 0.127 0.468 0.748
F 0.114 0.469 0.252
F 0.347 0.657 0.907
F 0.159 0.158 0.410
F 0.380 0.968 0.752
Yb has 8 F at 2.15–2.32 Å; Tl has 8 F at 2.14–2.39 Å.
Volume 11.78 Å³/atom. Energy +0.3 meV/atom.

S40, with 64 atoms in the cell that was calculated:
Pm; a 7.573, b 6.788, c 15.021, α 90.0, β 103.6, γ 90.0
Yb 1a 0.661 0.000 0.471
Yb 1b 0.458 0.500 0.904
Yb 1a 0.915 0.000 0.221
Yb 1b 0.710 0.500 0.657
Yb 1a 0.159 0.000 0.973
Yb 1b 0.736 0.500 0.130
Yb 1b 0.964 0.500 0.405
Yb 1a 0.404 0.000 0.721
Yb 1a 0.682 0.000 0.948
Yb 1b 0.216 0.500 0.157
Tl 1b 0.978 0.500 0.885
Tl 1a 0.931 0.000 0.703
Tl 1b 0.227 0.500 0.633
Tl 1a 0.186 0.000 0.451
Tl 1b 0.483 0.500 0.383
Tl 1a 0.440 0.000 0.200
F 2c 0.156 0.183 0.672
F 2c 0.162 0.318 0.505
F 1a 0.655 0.000 0.323
F 1b 0.686 0.500 0.836
F 2c 0.476 0.687 0.679
F 2c 0.413 0.817 0.422
F 1a 0.400 0.000 0.574
F 1b 0.253 0.500 0.778
F 1a 0.208 0.000 0.260
F 2c 0.226 0.315 0.931
F 1b 0.511 0.500 0.528
F 2c 0.740 0.814 0.601
F 2c 0.994 0.813 0.350
F 2c 0.909 0.683 0.756
F 1a 0.953 0.000 0.509
F 1b 0.936 0.500 0.587
F 2c 0.665 0.185 0.170
F 2c 0.658 0.314 0.002
F 1a 0.148 0.000 0.824
F 1b 0.192 0.500 0.335
F 2c 0.984 0.688 0.180
F 2c 0.911 0.816 0.922
F 1a 0.898 0.000 0.073
F 1b 0.765 0.500 0.277
F 1a 0.700 0.000 0.766
F 2c 0.731 0.312 0.429
F 1b 0.999 0.500 0.032
F 2c 0.243 0.813 0.101
F 2c 0.483 0.812 0.848
F 2c 0.417 0.683 0.256
F 1a 0.450 0.000 0.008
F 1b 0.442 0.500 0.088
Yb has 8 F at 2.14–2.32 Å; Tl has 8 F at 2.14–2.33 Å.
Volume 11.73 Å³/atom. Energy +0.3 meV/atom.

S41, with 64 atoms in the cell that was calculated:
Pm; a 7.574, b 6.788, c 15.016, α 90.0, β 103.6, γ 90.0
Yb 1b 0.635 0.500 0.237
Yb 1a 0.585 0.000 0.052
Yb 1b 0.379 0.500 0.487
Yb 1a 0.330 0.000 0.303
Yb 1b 0.125 0.500 0.736
Yb 1a 0.304 0.000 0.826
Yb 1a 0.076 0.000 0.553
Yb 1b 0.890 0.500 0.985
Yb 1b 0.602 0.500 0.760
Yb 1a 0.827 0.000 0.802
Tl 1a 0.069 0.000 0.074
Tl 1b 0.364 0.500 0.006
Tl 1a 0.812 0.000 0.325
Tl 1b 0.109 0.500 0.256
Tl 1a 0.557 0.000 0.576
Tl 1b 0.854 0.500 0.507
F 2c 0.138 0.683 0.037
F 2c 0.878 0.817 0.452
F 1b 0.640 0.500 0.384
F 1a 0.359 0.000 0.122
F 2c 0.564 0.187 0.279
F 2c 0.883 0.317 0.286
F 1b 0.895 0.500 0.133
F 1a 0.785 0.000 0.180
F 1b 0.087 0.500 0.449
F 2c 0.820 0.814 0.028
F 1a 0.530 0.000 0.431
F 2c 0.557 0.314 0.108
F 2c 0.300 0.313 0.358
F 2c 0.133 0.182 0.202
F 1b 0.342 0.500 0.198
F 1a 0.103 0.000 0.372
F 2c 0.628 0.683 0.537
F 2c 0.385 0.816 0.954
F 1b 0.140 0.500 0.886
F 1a 0.848 0.000 0.623
F 2c 0.056 0.188 0.777
F 2c 0.374 0.314 0.787
F 1b 0.390 0.500 0.635
F 1a 0.277 0.000 0.680
F 1b 0.593 0.500 0.943
F 2c 0.310 0.813 0.529
F 1a 0.047 0.000 0.927
F 2c 0.047 0.313 0.608
F 2c 0.803 0.312 0.859
F 2c 0.624 0.186 0.704
F 1b 0.834 0.500 0.700
F 1a 0.601 0.000 0.870
Yb has 8 F at 2.14–2.32 Å; Tl has 8 F at 2.14–2.33 Å.
Volume 11.72 Å³/atom. Energy +0.3 meV/atom.

S42, with 64 atoms in the cell that was calculated:
P1; a 7.576, b 7.576, c 13.591, α 89.8, β 89.8, γ 75.0
Yb 0.324 0.546 0.501
Yb 0.958 0.683 0.750
Yb 0.825 0.052 0.500
Yb 0.458 0.180 0.750
Yb 0.370 0.002 0.501
Yb 0.365 0.007 0.000
Yb 0.503 0.636 0.751
Yb 0.866 0.509 0.001
Yb 0.497 0.639 0.250
Yb 0.999 0.142 0.250
Tl 0.999 0.143 0.750
Tl 0.821 0.051 0.000
Tl 0.458 0.184 0.252
Tl 0.322 0.547 0.999
Tl 0.956 0.686 0.251
Tl 0.864 0.509 0.500
F 0.407 0.436 0.656
F 0.109 0.933 0.002
F 0.569 0.099 0.595
F 0.908 0.941 0.840
F 0.908 0.942 0.656
F 0.066 0.606 0.906
F 0.117 0.921 0.499
F 0.708 0.271 0.749
F 0.067 0.600 0.595
F 0.406 0.435 0.842
F 0.212 0.756 0.748
F 0.736 0.800 0.502
F 0.586 0.888 0.752
F 0.090 0.386 0.752
F 0.423 0.746 0.593
F 0.758 0.587 0.845
F 0.757 0.586 0.659
F 0.912 0.254 0.910
F 0.731 0.805 0.998
F 0.565 0.104 0.906
F 0.923 0.254 0.590
F 0.255 0.085 0.844
F 0.256 0.082 0.658
F 0.414 0.750 0.908
F 0.899 0.939 0.161
F 0.621 0.416 0.499
F 0.069 0.608 0.090
F 0.400 0.440 0.345
F 0.399 0.437 0.161
F 0.570 0.100 0.409
F 0.611 0.432 0.002
F 0.203 0.775 0.252
F 0.568 0.107 0.090
F 0.902 0.942 0.345
F 0.703 0.278 0.252
F 0.229 0.302 0.999
F 0.075 0.397 0.249
F 0.573 0.895 0.248
F 0.913 0.252 0.095
F 0.256 0.091 0.343
F 0.256 0.093 0.157
F 0.420 0.747 0.407
F 0.250 0.293 0.502
F 0.066 0.599 0.411
F 0.412 0.750 0.094
F 0.753 0.596 0.340
F 0.755 0.594 0.155
F 0.921 0.252 0.405
Yb has 8 F at 2.13–2.34 Å; Tl has 8 F at 2.13–2.37 Å.
Volume 11.78 Å³/atom. Energy +0.3 meV/atom.

S43, with 64 atoms in the cell that was calculated:
P-1; a 7.569, b 7.584, c 14.346, α 101.1, β 101.4, γ 104.9
Yb 2i 0.389 0.023 0.874
Yb 2i 0.401 0.264 0.625
Yb 2i 0.354 0.720 0.625
Yb 2i 0.892 0.524 0.875
Yb 2i 0.898 0.769 0.625
Tl 2i 0.349 0.482 0.875
Tl 2i 0.846 0.982 0.875
Tl 2i 0.862 0.225 0.624
F 2i 0.140 0.475 0.970
F 2i 0.893 0.229 0.466
F 2i 0.246 0.078 0.470
F 2i 0.483 0.324 0.965
F 2i 0.606 0.769 0.220
F 2i 0.707 0.362 0.718
F 2i 0.741 0.271 0.123
F 2i 0.051 0.381 0.785
F 2i 0.652 0.490 0.285
F 2i 0.104 0.131 0.624
F 2i 0.614 0.272 0.533
F 2i 0.257 0.418 0.531
F 2i 0.364 0.401 0.127
F 2i 0.474 0.011 0.626
F 2i 0.639 0.975 0.969
F 2i 0.984 0.825 0.965
F 2i 0.109 0.267 0.220
F 2i 0.201 0.862 0.720
F 2i 0.241 0.771 0.124
F 2i 0.545 0.877 0.783
F 2i 0.155 0.984 0.285
F 2i 0.605 0.636 0.623
F 2i 0.865 0.900 0.127
F 2i 0.988 0.517 0.627
Yb has 8 F at 2.13–2.33 Å; Tl has 8 F at 2.14–2.38 Å.
Volume 11.78 Å³/atom. Energy +0.3 meV/atom.

S44, with 64 atoms in the cell that was calculated:
Pm; a 7.572, b 13.583, c 7.581, α 90.0, β 105.0, γ 90.0
Yb 2c 0.798 0.749 0.660
Yb 1a 0.705 0.000 0.833
Yb 2c 0.293 0.750 0.162
Yb 1a 0.201 0.000 0.336
Yb 2c 0.342 0.750 0.707
Yb 1b 0.164 0.500 0.798
Yb 1b 0.662 0.500 0.292
Tl 2c 0.835 0.750 0.200
Tl 1a 0.161 0.000 0.796
Tl 1a 0.658 0.000 0.290
Tl 1b 0.703 0.500 0.837
Tl 1b 0.203 0.500 0.342
F 2c 0.254 0.907 0.594
F 2c 0.744 0.655 0.403
F 2c 0.928 0.752 0.956
F 1a 0.068 0.000 0.039
F 2c 0.090 0.660 0.261
F 2c 0.245 0.655 0.907
F 2c 0.750 0.908 0.089
F 2c 0.906 0.907 0.736
F 2c 0.596 0.659 0.757
F 2c 0.403 0.907 0.238
F 2c 0.264 0.592 0.597
F 2c 0.745 0.839 0.403
F 2c 0.907 0.593 0.748
F 2c 0.761 0.591 0.092
F 2c 0.597 0.845 0.754
F 2c 0.404 0.593 0.249
F 2c 0.093 0.845 0.257
F 2c 0.243 0.841 0.908
F 1a 0.947 0.000 0.413
F 1a 0.572 0.000 0.537
F 1a 0.450 0.000 0.912
F 2c 0.544 0.748 0.072
F 2c 0.422 0.752 0.454
F 2c 0.051 0.747 0.587
F 1b 0.087 0.500 0.052
F 1b 0.958 0.500 0.432
F 1b 0.588 0.500 0.548
F 1b 0.459 0.500 0.934
Yb has 8 F at 2.13–2.33 Å; Tl has 8 F at 2.14–2.38 Å.
Volume 11.77 Å³/atom. Energy +0.3 meV/atom.

S45, with 32 atoms in the cell that was calculated:
Pm; a 4.595, b 6.788, c 12.046, α 90.0, β 90.1, γ 90.0
Yb 1b 0.296 0.500 0.066
Yb 1b 0.300 0.500 0.565
Yb 1b 0.711 0.500 0.817
Yb 1a 0.797 0.000 0.184
Yb 1a 0.797 0.000 0.683
Tl 1b 0.712 0.500 0.318
Tl 1a 0.212 0.000 0.431
Tl 1a 0.210 0.000 0.932
F 1b 0.118 0.500 0.231
F 1b 0.128 0.500 0.731
F 1b 0.864 0.500 0.487
F 1b 0.869 0.500 0.986
F 2c 0.895 0.185 0.833
F 2c 0.897 0.817 0.333
F 2c 0.103 0.187 0.579
F 2c 0.100 0.814 0.079
F 2c 0.601 0.687 0.170
F 2c 0.605 0.312 0.669
F 2c 0.398 0.317 0.917
F 2c 0.398 0.683 0.415
F 1a 0.362 0.000 0.261
F 1a 0.362 0.000 0.762
F 1a 0.619 0.000 0.517
F 1a 0.618 0.000 0.018
Yb has 8 F at 2.15–2.32 Å; Tl has 8 F at 2.14–2.32 Å.
Volume 11.74 Å³/atom. Energy +0.3 meV/atom.

S46, with 64 atoms in the cell that was calculated:
Pm; a 4.619, b 27.179, c 6.007, α 90.0, β 90.1, γ 90.0
Yb 2c 0.460 0.625 0.613
Yb 2c 0.039 0.875 0.118
Yb 2c 0.962 0.749 0.382
Yb 2c 0.045 0.625 0.113
Yb 1b 0.543 0.500 0.880
Yb 1a 0.539 0.000 0.884
Tl 2c 0.547 0.749 0.883
Tl 1b 0.959 0.500 0.383
Tl 2c 0.454 0.874 0.616
Tl 1a 0.954 0.000 0.390
F 2c 0.656 0.702 0.587
F 2c 0.641 0.954 0.583
F 2c 0.841 0.953 0.096
F 2c 0.859 0.703 0.080
F 2c 0.150 0.579 0.411
F 2c 0.344 0.830 0.909
F 2c 0.644 0.546 0.580
F 2c 0.856 0.796 0.084
F 2c 0.879 0.624 0.778
F 2c 0.657 0.795 0.591
F 2c 0.848 0.546 0.088
F 2c 0.612 0.873 0.280
F 2c 0.354 0.670 0.912
F 2c 0.344 0.922 0.912
F 2c 0.144 0.919 0.420
F 2c 0.152 0.672 0.408
F 2c 0.626 0.626 0.278
F 2c 0.861 0.876 0.787
F 1b 0.111 0.500 0.720
F 2c 0.391 0.750 0.218
F 1b 0.365 0.500 0.211
F 2c 0.145 0.827 0.413
F 2c 0.353 0.577 0.909
F 2c 0.138 0.749 0.714
F 1a 0.105 0.000 0.727
F 1a 0.356 0.000 0.214
Yb has 8 F at 2.15–2.32 Å; Tl has 8 F at 2.13–2.38 Å.
Volume 11.78 Å³/atom. Energy +0.3 meV/atom.

S47, with 64 atoms in the cell that was calculated:
P1; a 4.608, b 6.014, c 27.163, α 89.9, β 90.0, γ 89.9
Yb 0.042 0.138 0.750
Yb 0.958 0.870 0.875
Yb 0.458 0.633 0.000
Yb 0.457 0.635 0.750
Yb 0.959 0.869 0.625
Yb 0.954 0.867 0.375
Yb 0.456 0.634 0.250
Yb 0.540 0.367 0.375
Yb 0.957 0.871 0.125
Yb 0.038 0.135 0.500
Tl 0.544 0.368 0.625
Tl 0.542 0.366 0.874
Tl 0.043 0.139 0.000
Tl 0.041 0.138 0.250
Tl 0.542 0.365 0.125
Tl 0.452 0.636 0.500
F 0.149 0.840 0.797
F 0.142 0.838 0.547
F 0.343 0.343 0.545
F 0.353 0.338 0.796
F 0.653 0.661 0.922
F 0.856 0.169 0.671
F 0.154 0.845 0.953
F 0.355 0.337 0.704
F 0.391 0.028 0.874
F 0.150 0.842 0.703
F 0.357 0.333 0.954
F 0.133 0.537 0.626
F 0.858 0.168 0.828
F 0.854 0.166 0.578
F 0.653 0.662 0.580
F 0.653 0.662 0.828
F 0.136 0.540 0.875
F 0.388 0.033 0.624
F 0.639 0.963 0.000
F 0.882 0.475 0.750
F 0.892 0.477 0.000
F 0.652 0.665 0.672
F 0.856 0.171 0.920
F 0.626 0.969 0.750
F 0.152 0.843 0.296
F 0.155 0.844 0.047
F 0.357 0.334 0.046
F 0.356 0.335 0.297
F 0.644 0.666 0.420
F 0.856 0.171 0.171
F 0.140 0.834 0.454
F 0.355 0.333 0.205
F 0.374 0.032 0.376
F 0.152 0.843 0.203
F 0.344 0.341 0.453
F 0.139 0.540 0.125
F 0.849 0.165 0.330
F 0.857 0.170 0.079
F 0.655 0.660 0.078
F 0.645 0.664 0.328
F 0.119 0.532 0.374
F 0.391 0.026 0.125
F 0.608 0.971 0.501
F 0.890 0.476 0.251
F 0.862 0.467 0.499
F 0.654 0.659 0.172
F 0.848 0.162 0.422
F 0.636 0.964 0.249
Yb has 8 F at 2.15–2.32 Å; Tl has 8 F at 2.14–2.37 Å.
Volume 11.76 Å³/atom. Energy +0.4 meV/atom.

S48, with 64 atoms in the cell that was calculated:
P1; a 4.603, b 9.068, c 18.160, α 96.9, β 90.1, γ 90.0
Yb 0.787 0.067 0.659
Yb 0.203 0.816 0.033
Yb 0.203 0.319 0.784
Yb 0.703 0.185 0.968
Yb 0.697 0.685 0.717
Yb 0.199 0.815 0.534
Yb 0.205 0.316 0.283
Yb 0.283 0.431 0.592
Yb 0.706 0.683 0.217
Yb 0.291 0.932 0.342
Tl 0.788 0.570 0.909
Tl 0.289 0.431 0.091
Tl 0.287 0.935 0.841
Tl 0.790 0.066 0.160
Tl 0.790 0.566 0.408
Tl 0.700 0.181 0.467
F 0.384 0.981 0.116
F 0.381 0.484 0.867
F 0.625 0.238 0.742
F 0.637 0.739 0.994
F 0.598 0.746 0.837
F 0.602 0.929 0.745
F 0.390 0.490 0.713
F 0.400 0.673 0.118
F 0.889 0.824 0.632
F 0.895 0.516 0.789
F 0.100 0.758 0.912
F 0.097 0.079 0.755
F 0.138 0.263 0.006
F 0.132 0.766 0.756
F 0.864 0.516 0.634
F 0.882 0.020 0.885
F 0.103 0.576 0.004
F 0.096 0.263 0.663
F 0.898 0.329 0.882
F 0.899 0.015 0.039
F 0.399 0.986 0.961
F 0.400 0.174 0.868
F 0.603 0.426 0.997
F 0.602 0.243 0.088
F 0.365 0.982 0.618
F 0.381 0.483 0.365
F 0.637 0.234 0.245
F 0.629 0.733 0.493
F 0.601 0.740 0.337
F 0.601 0.923 0.246
F 0.400 0.484 0.211
F 0.389 0.674 0.619
F 0.901 0.827 0.132
F 0.900 0.513 0.288
F 0.102 0.760 0.413
F 0.106 0.073 0.257
F 0.111 0.264 0.509
F 0.129 0.764 0.258
F 0.884 0.517 0.134
F 0.861 0.015 0.383
F 0.097 0.572 0.505
F 0.102 0.254 0.163
F 0.902 0.330 0.381
F 0.891 0.007 0.539
F 0.390 0.988 0.463
F 0.392 0.175 0.370
F 0.589 0.418 0.495
F 0.592 0.235 0.588
Yb has 8 F at 2.15–2.33 Å; Tl has 8 F at 2.14–2.38 Å.
Volume 11.76 Å³/atom. Energy +0.4 meV/atom.

S49, with 64 atoms in the cell that was calculated:
Pm; a 7.571, b 13.574, c 7.577, α 90.0, β 105.3, γ 90.0
Yb 1b 0.781 0.500 0.659
Yb 1b 0.839 0.500 0.206
Yb 2c 0.206 0.750 0.343
Yb 2c 0.660 0.750 0.294
Yb 2c 0.156 0.750 0.797
Yb 1a 0.787 0.000 0.662
Yb 1a 0.294 0.000 0.164
Tl 1b 0.298 0.500 0.165
Tl 2c 0.695 0.749 0.837
Tl 1b 0.327 0.500 0.704
Tl 1a 0.838 0.000 0.203
Tl 1a 0.333 0.000 0.705
F 2c 0.252 0.657 0.597
F 2c 0.236 0.407 0.906
F 1b 0.909 0.500 0.950
F 2c 0.569 0.751 0.544
F 2c 0.583 0.408 0.761
F 2c 0.739 0.406 0.405
F 2c 0.759 0.656 0.096
F 2c 0.895 0.657 0.744
F 2c 0.098 0.408 0.258
F 2c 0.406 0.658 0.245
F 2c 0.452 0.749 0.933
F 2c 0.085 0.751 0.051
F 2c 0.953 0.749 0.426
F 1b 0.543 0.500 0.083
F 1b 0.432 0.500 0.463
F 1b 0.035 0.500 0.574
F 2c 0.255 0.158 0.598
F 2c 0.242 0.907 0.908
F 1a 0.929 0.000 0.958
F 2c 0.588 0.908 0.763
F 2c 0.745 0.907 0.405
F 2c 0.759 0.160 0.092
F 2c 0.897 0.157 0.745
F 2c 0.094 0.908 0.265
F 2c 0.405 0.155 0.246
F 1a 0.548 0.000 0.086
F 1a 0.432 0.000 0.461
F 1a 0.044 0.000 0.589
Yb has 8 F at 2.13–2.33 Å; Tl has 8 F at 2.11–2.35 Å.
Volume 11.74 Å³/atom. Energy +0.4 meV/atom.

S50, with 64 atoms in the cell that was calculated:
Pc; a 8.192, b 12.055, c 8.194, α 90.0, β 111.9, γ 90.0
Yb 2a 0.318 0.309 0.317
Yb 2a 0.820 0.310 0.819
Yb 2a 0.320 0.191 0.818
Yb 2a 0.615 0.942 0.115
Yb 2a 0.820 0.808 0.820
Tl 2a 0.113 0.443 0.613
Tl 2a 0.612 0.443 0.111
Tl 2a 0.111 0.057 0.110
F 2a 0.533 0.111 0.033
F 2a 0.910 0.643 0.908
F 2a 0.039 0.387 0.038
F 2a 0.408 0.356 0.908
F 2a 0.861 0.459 0.678
F 2a 0.762 0.793 0.074
F 2a 0.179 0.540 0.861
F 2a 0.573 0.296 0.259
F 2a 0.260 0.704 0.072
F 2a 0.679 0.459 0.860
F 2a 0.574 0.206 0.761
F 2a 0.536 0.612 0.035
F 2a 0.902 0.140 0.901
F 2a 0.361 0.460 0.178
F 2a 0.761 0.296 0.074
F 2a 0.178 0.040 0.858
F 2a 0.074 0.296 0.761
F 2a 0.258 0.203 0.071
F 2a 0.073 0.205 0.259
F 2a 0.411 0.146 0.410
F 2a 0.365 0.958 0.176
F 2a 0.678 0.043 0.365
F 2a 0.038 0.112 0.537
F 2a 0.861 0.957 0.678
Yb has 8 F at 2.14–2.32 Å; Tl has 8 F at 2.14–2.34 Å.
Volume 11.73 Å³/atom. Energy +0.4 meV/atom.

S51, with 64 atoms in the cell that was calculated:
P21; a 12.043, b 4.595, c 14.855, α 90.0, β 113.9, γ 90.0
Yb 2a 0.004 0.462 0.126
Yb 2a 0.004 0.049 0.624
Yb 2a 0.247 0.959 0.375
Yb 2a 0.503 0.462 0.124
Yb 2a 0.745 0.964 0.375
Tl 2a 0.244 0.548 0.873
Tl 2a 0.256 0.047 0.124
Tl 2a 0.494 0.547 0.375
F 2a 0.938 0.658 0.969
F 2a 0.688 0.656 0.468
F 2a 0.941 0.861 0.469
F 2a 0.191 0.862 0.964
F 2a 0.155 0.157 0.218
F 2a 0.150 0.361 0.715
F 2a 0.097 0.654 0.281
F 2a 0.098 0.864 0.780
F 2a 0.425 0.898 0.124
F 2a 0.074 0.397 0.873
F 2a 0.351 0.860 0.283
F 2a 0.920 0.629 0.625
F 2a 0.307 0.362 0.033
F 2a 0.809 0.154 0.532
F 2a 0.168 0.642 0.123
F 2a 0.173 0.888 0.624
F 2a 0.325 0.394 0.375
F 2a 0.399 0.362 0.215
F 2a 0.438 0.659 0.968
F 2a 0.442 0.859 0.466
F 2a 0.655 0.160 0.218
F 2a 0.595 0.658 0.281
F 2a 0.421 0.640 0.626
F 2a 0.668 0.643 0.125
Yb has 8 F at 2.15–2.32 Å; Tl has 8 F at 2.14–2.35 Å.
Volume 11.75 Å³/atom. Energy +0.4 meV/atom.

S52, with 64 atoms in the cell that was calculated:
P1; a 4.619, b 6.007, c 27.176, α 90.0, β 90.0, γ 89.9
Yb 0.955 0.137 0.250
Yb 0.039 0.871 0.125
Yb 0.458 0.368 0.375
Yb 0.539 0.636 0.000
Yb 0.540 0.637 0.250
Yb 0.958 0.136 0.750
Yb 0.456 0.370 0.875
Yb 0.535 0.634 0.500
Yb 0.458 0.369 0.625
Yb 0.041 0.870 0.875
Tl 0.454 0.366 0.125
Tl 0.042 0.867 0.375
Tl 0.955 0.141 0.000
Tl 0.042 0.866 0.625
Tl 0.542 0.640 0.751
Tl 0.950 0.133 0.500
F 0.849 0.840 0.202
F 0.842 0.839 0.454
F 0.643 0.336 0.453
F 0.647 0.339 0.204
F 0.343 0.661 0.078
F 0.151 0.162 0.328
F 0.843 0.847 0.047
F 0.647 0.341 0.297
F 0.606 0.029 0.125
F 0.850 0.837 0.295
F 0.641 0.334 0.045
F 0.885 0.531 0.375
F 0.139 0.169 0.172
F 0.152 0.160 0.420
F 0.351 0.664 0.422
F 0.342 0.661 0.171
F 0.858 0.541 0.124
F 0.633 0.036 0.374
F 0.359 0.966 0.001
F 0.122 0.471 0.251
F 0.106 0.478 0.000
F 0.354 0.669 0.329
F 0.141 0.173 0.080
F 0.375 0.972 0.249
F 0.855 0.833 0.706
F 0.843 0.846 0.954
F 0.640 0.337 0.953
F 0.654 0.347 0.703
F 0.352 0.662 0.577
F 0.148 0.167 0.828
F 0.841 0.840 0.546
F 0.654 0.345 0.797
F 0.636 0.038 0.627
F 0.858 0.838 0.797
F 0.643 0.335 0.546
F 0.875 0.535 0.876
F 0.153 0.161 0.673
F 0.147 0.168 0.921
F 0.350 0.667 0.922
F 0.353 0.671 0.670
F 0.885 0.530 0.624
F 0.622 0.035 0.874
F 0.361 0.967 0.500
F 0.139 0.466 0.750
F 0.111 0.466 0.500
F 0.350 0.668 0.830
F 0.154 0.160 0.580
F 0.391 0.978 0.751
Yb has 8 F at 2.15–2.32 Å; Tl has 8 F at 2.14–2.39 Å.
Volume 11.78 Å³/atom. Energy +0.4 meV/atom.

S921, with 32 atoms in the cell that was calculated:
Pm; a 4.332, b 6.766, c 12.490, α 90.0, β 90.1, γ 90.0
Yb 1b 0.852 0.500 0.065
Yb 1a 0.989 0.000 0.936
Yb 1a 0.020 0.000 0.437
Yb 1b 0.490 0.500 0.814
Yb 1b 0.518 0.500 0.315
Tl 1b 0.143 0.500 0.567
Tl 1a 0.642 0.000 0.185
Tl 1a 0.367 0.000 0.684
F 1b 0.314 0.500 0.984
F 1a 0.495 0.000 0.011
F 1b 0.707 0.500 0.482
F 1a 0.511 0.000 0.511
F 1a 0.803 0.000 0.769
F 1b 0.000 0.500 0.739
F 1a 0.205 0.000 0.269
F 1b 0.005 0.500 0.238
F 2c 0.014 0.820 0.589
F 2c 0.791 0.312 0.918
F 2c 0.987 0.818 0.088
F 2c 0.222 0.311 0.420
F 2c 0.288 0.812 0.832
F 2c 0.510 0.319 0.163
F 2c 0.722 0.812 0.332
F 2c 0.497 0.320 0.662
Yb has 9 F at 2.23–2.54 Å; Tl has 8 F at 2.17–2.29 Å.
Volume 11.44 Å³/atom. Energy +24.7 meV/atom.
By those neighbours, the Yb polyhedra share corners, edges and faces with one another and form sheets; the Tl polyhedra share edges with one another and form isolated groups and chains. All the bonds between cations and anions together form a three-dimensional network.

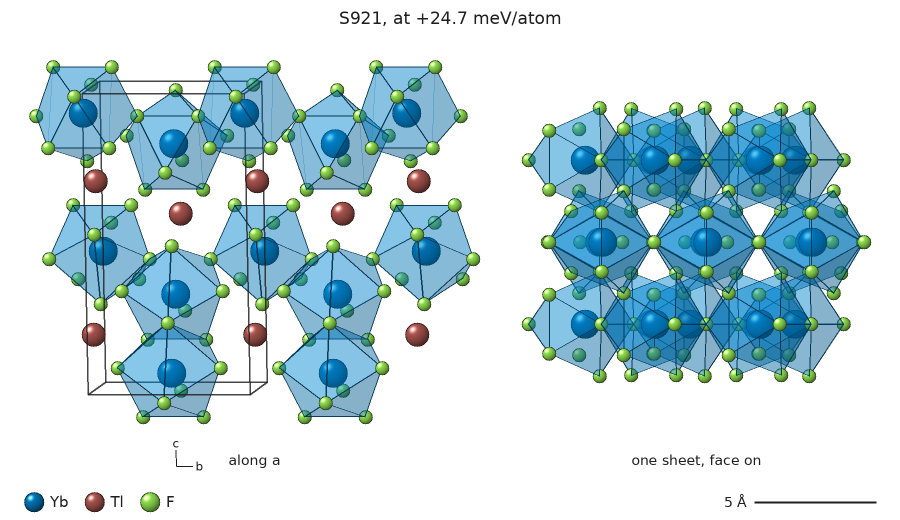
S921, at +24.7 meV/atom, seen along a (left) and as one sheet, face on (right), with its conventional cell outlined. Polyhedra are drawn round Yb, and the bonds of Tl are left out.

S922, with 32 atoms in the cell that was calculated:
Cm; a 11.518, b 14.003, c 5.761, α 90.0, β 120.0, γ 90.0
Yb 2a 0.103 0.000 0.666
Yb 4b 0.270 0.125 0.333
Yb 4b 0.770 0.125 0.332
Tl 4b 0.603 0.250 0.666
Tl 2a 0.603 0.000 0.666
F 2a 0.277 0.000 0.595
F 4b 0.236 0.125 0.914
F 4b 0.594 0.625 0.400
F 2a 0.139 0.000 0.085
F 2a 0.893 0.000 0.318
F 4b 0.478 0.125 0.685
F 4b 0.277 0.750 0.595
F 4b 0.638 0.250 0.084
F 4b 0.394 0.250 0.319
F 2a 0.777 0.000 0.595
F 4b 0.737 0.125 0.915
F 4b 0.593 0.125 0.397
F 2a 0.638 0.000 0.083
F 2a 0.394 0.000 0.317
F 4b 0.479 0.625 0.683
Yb has 9 F at 2.24–2.29 Å; Tl has 9 F at 2.23–2.30 Å.
Volume 12.57 Å³/atom. Energy +25.2 meV/atom.
By those neighbours, the Yb polyhedra share edges and faces with one another and form a three-dimensional network; the Tl polyhedra share faces with one another and form isolated groups. All the bonds between cations and anions together form a three-dimensional network.

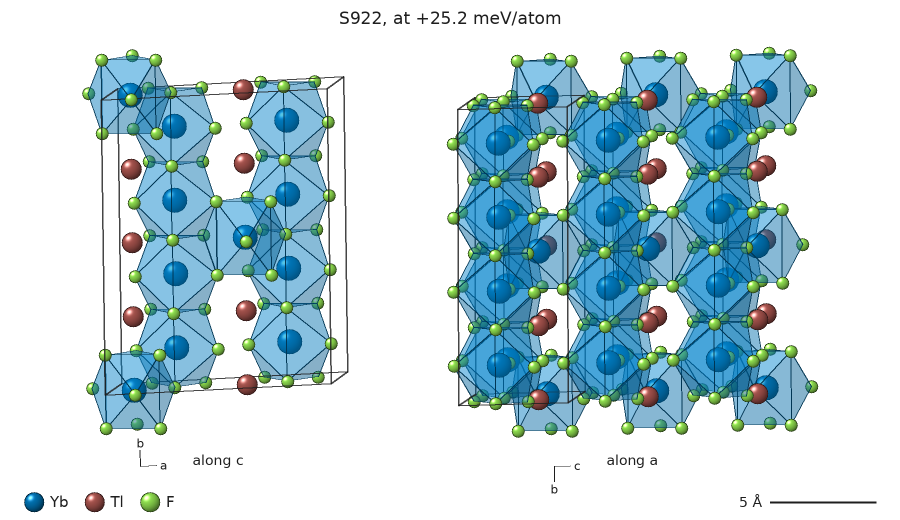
S922, at +25.2 meV/atom, seen along c (left) and along a (right), with its conventional cell outlined. Polyhedra are drawn round Yb, and the bonds of Tl are left out.

S1013, with 32 atoms in the cell that was calculated:
P1; a 5.766, b 7.305, c 10.487, α 89.8, β 89.9, γ 70.7
Yb 0.821 0.149 0.262
Yb 0.318 0.647 0.233
Yb 0.781 0.688 0.456
Yb 0.240 0.790 0.734
Yb 0.743 0.289 0.762
Tl 0.778 0.751 0.956
Tl 0.281 0.251 0.539
Tl 0.283 0.186 0.040
F 0.995 0.328 0.168
F 0.394 0.937 0.898
F 0.579 0.643 0.086
F 0.603 0.602 0.816
F 0.168 0.500 0.398
F 0.575 0.110 0.665
F 0.951 0.832 0.313
F 0.989 0.796 0.584
F 0.586 0.123 0.415
F 0.667 0.000 0.098
F 0.478 0.825 0.332
F 0.397 0.469 0.644
F 0.484 0.802 0.584
F 0.666 0.466 0.351
F 0.108 0.106 0.683
F 0.075 0.142 0.413
F 0.483 0.294 0.910
F 0.085 0.633 0.078
F 0.066 0.610 0.828
F 0.458 0.333 0.181
F 0.975 0.304 0.917
F 0.892 0.439 0.596
F 0.897 0.971 0.851
F 0.160 0.968 0.144
Yb has 7 or 8 F at 2.10–2.41 Å; Tl has 7 F at 2.10–2.29 Å.
Volume 13.02 Å³/atom. Energy +27.2 meV/atom.
By those neighbours, the Yb polyhedra share corners and edges with one another and form sheets; the Tl polyhedra share edges with one another and form isolated groups. All the bonds between cations and anions together form a three-dimensional network.

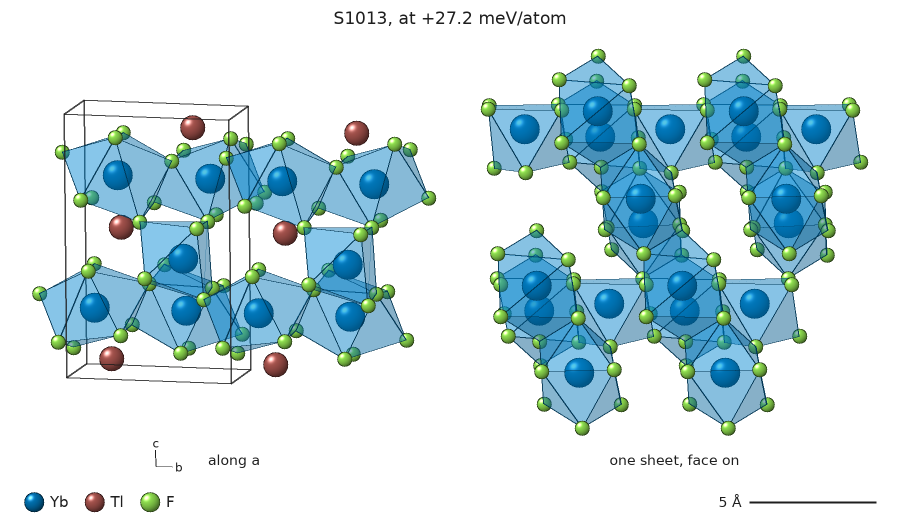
S1013, at +27.2 meV/atom, seen along a (left) and as one sheet, face on (right), with its conventional cell outlined. Polyhedra are drawn round Yb, and the bonds of Tl are left out.

The lowest state's formation energy from the elements is -3.338 eV per atom. It lies at -4.8 meV/atom against the lowest mixture of the competing phases that were tried. At 0 K in this potential, Yb5Tl3F24 is stable against decomposition into YbF3 and TlF3. In this potential, at 100 K Yb5Tl3F24 is within 5 meV/atom of TlF3 and YbF3, which is taken as too close to call; at 200, 300, 450, 600, 750 and 900 K it would not split into TlF3 and YbF3.
